# Isotope shifts of the vibrations: SiMo3H22, polymorph S41

The nominal charges in SiMo3H22 are Si +4, Mo +6 and H -1.

S41 was relaxed again for the vibrations, and the relaxed structure is nearer to polymorph S36 (within 0.25 Å) than to its start (0.75 Å).

The modes are from r²SCAN+rVV10, in our DFT code. The log of the vibrations tells of the occupations. The mode at 46.4i cm⁻¹ (A) is imaginary by more than its noise of 33.4 cm⁻¹. The force constants give an imaginary mode at 46.4i cm⁻¹ (A), and freezing it in gives 184.1 cm⁻¹ at the usual settings, 184.1 cm⁻¹ on the finer k-mesh and 185.2 cm⁻¹ at the higher cutoff. Its tests and its noise come to 230.8 cm⁻¹ in quadrature, which is at least the size of its frequency, so it has no error bar. As it comes out both real and imaginary, these runs don't settle whether the structure is stable along it. A mode is frozen in with a finite displacement, which can step over a shallow double well. The modes at 29i cm⁻¹ (A), 8i cm⁻¹ (A), 6i cm⁻¹ (A), 14 cm⁻¹ (A) and 16 cm⁻¹ (A) can't be told from zero, as the noise in the force constants is worth up to 46 cm⁻¹ there. Such modes are left out below.

Changing an isotope changes the masses and leaves the force constants alone, so the shifts show which atoms each line belongs to. The dynamical matrix was built again from the force constants that were calculated for the vibrations at Γ, with each of the elements below in turn given another mass, and modes were paired by the overlap of their eigenvectors. A star marks a pair whose squared overlap is under 0.7, where the new mass mixes neighbouring modes and the shift means little. The masses are physical constants.

| Element | Usual mass (amu) | Substituted mass (amu) |
| --- | --- | --- |
| H | 1.008 | 2.014 |
| Si | 28.085 | 29.974 |
| Mo | 95.950 | 99.907 |

| cm⁻¹ | Symmetry | H's share (%), and shift with ²H (cm⁻¹) | Si's share (%), and shift with ³⁰Si (cm⁻¹) | Mo's share (%), and shift with ¹⁰⁰Mo (cm⁻¹) |
| --- | --- | --- | --- | --- |
| 23.9 | A | 96, -6.70 | 0, 0.00 | 3, -0.02 |
| 27.2 | A | 100, -7.97 | 0, 0.00 | 0, 0.00 |
| 28.2 | A | 100, -8.24 | 0, 0.00 | 0, 0.00 |
| 41.2 | A | 100, -12.01 | 0, 0.00 | 0, 0.00 |
| 42.0 | A | 100, -12.26 | 0, 0.00 | 0, 0.00 |
| 45.3 | A | 100, -13.24 | 0, 0.00 | 0, 0.00 |
| 54.4 | A | 100, -15.91 | 0, 0.00 | 0, 0.00 |
| 56.3 | A | 100, -16.46 | 0, 0.00 | 0, 0.00 |
| 59.1 | A | 100, -17.28 | 0, 0.00 | 0, 0.00 |
| 64.6 | A | 100, -18.88 | 0, 0.00 | 0, 0.00 |
| 66.3 | A | 100, -19.35 | 0, 0.00 | 0, 0.00 |
| 70.4 | A | 100, -20.57 | 0, 0.00 | 0, 0.00 |
| 70.9 | A | 100, -20.74 | 0, 0.00 | 0, 0.00 |
| 72.7 | A | 100, -21.23 | 0, 0.00 | 0, 0.00 |
| 77.4 | A | 100, -22.62 | 0, 0.00 | 0, 0.00 |
| 81.9 | A | 100, -23.96 | 0, 0.00 | 0, 0.00 |
| 83.5 | A | 100, -24.40 | 0, 0.00 | 0, 0.00 |
| 86.7 | A | 100, -25.33 | 0, 0.00 | 0, 0.00 |
| 87.4 | A | 100, -25.53 | 0, 0.00 | 0, 0.00 |
| 90.7 | A | 100, -26.52 | 0, 0.00 | 0, 0.00 |
| 95.5 | A | 99, -27.92 | 0, -0.01 | 1, -0.02 |
| 96.3 | A | 100, -28.16 | 0, 0.00 | 0, 0.00 |
| 98.1 | A | 97, -28.67 | 1, -0.06 | 3, 0.05 |
| 98.4 | A | 99, -28.79 | 0, 0.01 | 1, 0.00 |
| 98.9 | A | 8, -2.49 | 18, -0.59* | 75, -1.56 |
| 98.9 | A | 8, -2.95* | 18, -0.55* | 74, -1.52 |
| 102.5 | A | 100, -29.98 | 0, 0.00 | 0, 0.00 |
| 105.3 | A | 100, -30.80 | 0, 0.00 | 0, 0.00 |
| 105.6 | A | 100, -30.87 | 0, 0.00 | 0, 0.00 |
| 109.7 | A | 100, -32.13 | 0, 0.00 | 0, -0.01 |
| 109.9 | A | 100, -32.15 | 0, 0.00 | 0, 0.00 |
| 114.0 | A | 100, -33.33 | 0, 0.00 | 0, -0.02 |
| 114.8 | A | 98, -33.60 | 0, -0.01 | 2, -0.07 |
| 116.6 | A | 100, -34.16 | 0, 0.00 | 0, -0.01 |
| 119.1 | A | 87, -34.79 | 1, -0.07 | 11, 0.12 |
| 119.8 | A | 23, 3.39* | 6, -0.21 | 71, -2.11 |
| 121.9 | A | 100, -35.68 | 0, 0.00 | 0, 0.00 |
| 123.7 | A | 99, -36.23 | 0, 0.00 | 1, -0.01 |
| 125.7 | A | 98, -36.92 | 0, 0.00 | 2, -0.03 |
| 128.0 | A | 99, -37.63 | 0, 0.00 | 1, -0.02 |
| 130.5 | A | 99, -38.40 | 0, 0.00 | 1, -0.02 |
| 131.8 | A | 100, -38.70 | 0, 0.00 | 0, 0.00 |
| 133.3 | A | 100, -39.07 | 0, 0.00 | 0, -0.01 |
| 135.0 | A | 100, -39.50 | 0, 0.00 | 0, 0.00 |
| 136.8 | A | 100, -39.83 | 0, 0.00 | 0, 0.00 |
| 138.1 | A | 100, -40.32 | 0, 0.00 | 0, -0.02 |
| 138.9 | A | 100, -40.49 | 0, 0.00 | 0, -0.01 |
| 142.3 | A | 99, -41.59 | 0, -0.01 | 1, 0.04 |
| 142.5 | A | 100, -41.67 | 0, 0.00 | 0, 0.00 |
| 143.1 | A | 88, -41.77 | 2, -0.15 | 10, 0.20* |
| 143.9 | A | 44, 1.22* | 8, -0.49* | 49, -2.22* |
| 144.1 | A | 21, 0.86* | 11, -0.44* | 68, -2.30 |
| 144.7 | A | 71, -42.54* | 4, -0.13 | 25, -0.22 |
| 146.6 | A | 100, -42.87 | 0, 0.00 | 0, 0.00 |
| 147.6 | A | 99, -43.22 | 0, -0.01 | 1, -0.02 |
| 148.3 | A | 100, -43.36 | 0, 0.00 | 0, -0.01 |
| 148.8 | A | 97, -43.58 | 0, -0.02 | 3, -0.07 |
| 150.1 | A | 99, -43.96 | 0, 0.00 | 1, -0.03 |
| 152.0 | A | 99, -44.63 | 0, 0.00 | 1, -0.03 |
| 153.6 | A | 78, -45.73* | 2, -0.08 | 20, -0.73 |
| 154.9 | A | 99, -44.86* | 0, -0.01 | 1, -0.05 |
| 155.0 | A | 99, -45.38* | 0, -0.01 | 1, -0.02 |
| 156.9 | A | 99, -45.78 | 0, 0.00 | 1, -0.03 |
| 157.6 | A | 99, -46.06 | 0, -0.01 | 1, -0.04 |
| 159.4 | A | 99, -46.60 | 0, -0.01 | 1, -0.05 |
| 159.9 | A | 98, -46.73 | 0, -0.01 | 1, -0.05 |
| 160.8 | A | 99, -47.06 | 0, -0.01 | 1, -0.04 |
| 162.7 | A | 97, -47.51 | 0, -0.01 | 3, -0.14 |
| 163.5 | A | 97, -47.66 | 0, -0.01 | 3, -0.10 |
| 165.2 | A | 95, -48.47 | 0, -0.03 | 5, -0.05 |
| 165.8 | A | 65, -48.33* | 3, -0.20 | 32, -1.65* |
| 166.3 | A | 70, -3.19* | 3, -0.11 | 27, -0.41* |
| 167.3 | A | 94, -48.91 | 0, -0.02 | 5, -0.09 |
| 169.1 | A | 98, -49.22 | 0, -0.01 | 2, -0.07 |
| 170.5 | A | 91, -49.68* | 1, -0.04 | 9, -0.27 |
| 171.7 | A | 94, -49.81* | 0, -0.02 | 6, -0.20 |
| 174.2 | A | 99, -50.87 | 0, -0.01 | 1, -0.05 |
| 179.1 | A | 99, -52.36 | 0, -0.01 | 1, -0.09 |
| 181.2 | A | 92, -52.90 | 1, -0.09 | 7, 0.31* |
| 182.9 | A | 34, -1.16* | 8, -0.60 | 57, -2.65* |
| 183.3 | A | 12, -1.54 | 11, -0.68 | 77, -3.34* |
| 184.0 | A | 73, -54.03 | 4, -0.14 | 24, -0.26 |
| 188.3 | A | 4, -0.98 | 5, -0.31 | 91, -3.41 |
| 193.4 | A | 99, -56.62 | 0, 0.00 | 1, -0.02 |
| 204.6 | A | 100, -60.08* | 0, 0.00 | 0, -0.12 |
| 208.5 | A | 3, -3.55* | 10, -0.76 | 86, -3.51* |
| 208.5 | A | 3, -3.56* | 10, -0.76 | 87, -3.63 |
| 214.7 | A | 100, -62.81 | 0, 0.00 | 0, 0.00 |
| 221.1 | A | 100, -64.69 | 0, 0.00 | 0, 0.00 |
| 230.2 | A | 1, -1.24 | 0, 0.00 | 99, -4.56 |
| 235.4 | A | 100, -68.86 | 0, 0.00 | 0, 0.00 |
| 238.4 | A | 5, -11.52* | 2, -0.19 | 93, -4.43 |
| 238.4 | A | 5, -11.57* | 2, -0.19 | 93, -4.43 |
| 245.0 | A | 1, -0.98 | 0, 0.00 | 99, -4.86 |
| 264.7 | A | 14, -24.93 | 62, -5.21 | 24, -1.25 |
| 264.7 | A | 13, -24.88 | 62, -5.21 | 24, -1.25 |
| 270.6 | A | 9, -14.75* | 63, -5.40 | 27, -1.45 |
| 270.6 | A | 9, -14.80* | 63, -5.40 | 27, -1.45 |
| 374.1 | A | 3, -5.76 | 83, -9.87 | 14, -1.05 |
| 379.0 | A | 3, -5.65 | 80, -9.71 | 17, -1.24 |
| 400.7 | A | 85, -83.25* | 4, -0.51 | 11, -0.86 |
| 400.8 | A | 85, -83.33* | 4, -0.51 | 11, -0.86 |
| 414.8 | A | 86, -90.22 | 2, -0.31 | 11, -0.91 |
| 414.9 | A | 86, -90.30 | 2, -0.31 | 11, -0.91 |
| 678.5 | A | 99, -196.65 | 0, 0.00 | 1, -0.10 |
| 678.5 | A | 99, -196.67 | 0, 0.00 | 1, -0.10 |
| 687.0 | A | 99, -199.01 | 0, 0.00 | 1, -0.10 |
| 687.1 | A | 99, -199.05 | 0, 0.00 | 1, -0.10 |
| 756.4 | A | 99, -218.10 | 1, -0.24 | 0, -0.01 |
| 756.8 | A | 99, -218.22 | 1, -0.24 | 0, -0.01 |
| 760.2 | A | 99, -219.26 | 1, -0.23 | 0, -0.01 |
| 761.0 | A | 99, -219.46 | 1, -0.24 | 0, -0.01 |
| 860.0 | A | 100, -250.35 | 0, 0.00 | 0, -0.07 |
| 867.7 | A | 100, -252.95 | 0, 0.00 | 0, -0.05 |
| 925.7 | A | 99, -267.28 | 0, 0.00 | 1, -0.19 |
| 925.9 | A | 99, -267.34 | 0, 0.00 | 1, -0.19 |
| 926.7 | A | 99, -267.78 | 0, 0.00 | 1, -0.17 |
| 926.9 | A | 99, -267.84 | 0, 0.00 | 1, -0.17 |
| 1031.4 | A | 99, -298.31 | 0, -0.01 | 1, -0.18 |
| 1031.6 | A | 99, -298.36 | 0, -0.01 | 1, -0.18 |
| 1037.1 | A | 99, -299.72 | 0, -0.01 | 1, -0.19 |
| 1037.3 | A | 99, -299.78 | 0, -0.01 | 1, -0.19 |
| 1261.6 | A | 100, -367.35 | 0, -0.01 | 0, -0.09 |
| 1265.4 | A | 100, -368.36 | 0, 0.00 | 0, -0.10 |
| 1802.7 | A | 99, -522.86 | 0, -0.12 | 1, -0.19 |
| 1803.5 | A | 99, -522.41 | 0, -0.12 | 1, -0.22 |
| 1810.0 | A | 99, -524.42 | 0, 0.00 | 1, -0.28 |
| 1813.6 | A | 99, -526.27 | 0, 0.00 | 1, -0.24 |
| 2210.4 | A | 97, -619.55 | 3, -2.37 | 0, 0.00 |
| 2212.9 | A | 97, -620.17 | 3, -2.38 | 0, 0.00 |
| 4383.0 | A | 100, -1282.28 | 0, 0.00 | 0, 0.00 |
| 4384.6 | A | 100, -1282.77 | 0, 0.00 | 0, 0.00 |
| 4405.5 | A | 100, -1288.87 | 0, 0.00 | 0, 0.00 |
| 4405.8 | A | 100, -1288.97 | 0, 0.00 | 0, 0.00 |
| 4409.1 | A | 100, -1289.92 | 0, 0.00 | 0, 0.00 |
| 4410.3 | A | 100, -1290.27 | 0, 0.00 | 0, 0.00 |
| 4411.4 | A | 100, -1290.61 | 0, 0.00 | 0, 0.00 |
| 4413.1 | A | 100, -1291.10 | 0, 0.00 | 0, 0.00 |
| 4414.6 | A | 100, -1291.54 | 0, 0.00 | 0, 0.00 |
| 4416.0 | A | 100, -1291.96 | 0, 0.00 | 0, 0.00 |
| 4417.3 | A | 100, -1292.32 | 0, 0.00 | 0, 0.00 |
| 4418.3 | A | 100, -1292.61 | 0, 0.00 | 0, 0.00 |
| 4419.1 | A | 100, -1292.84 | 0, 0.00 | 0, 0.00 |
| 4419.8 | A | 100, -1293.06 | 0, 0.00 | 0, 0.00 |
| 4420.5 | A | 100, -1293.25 | 0, 0.00 | 0, 0.00 |
| 4421.1 | A | 100, -1293.42 | 0, 0.00 | 0, 0.00 |
| 4421.5 | A | 100, -1293.57 | 0, 0.00 | 0, 0.00 |

For a small change of mass, or a mode that the element dominates, and unless the mode mixes with a near one of its own symmetry, a shift is close to ω[√(1 − s(1 − m/m′)) − 1], where m and m′ are the two masses and s is the element's share of the kinetic energy. That is exact for a diatomic molecule, and for any mode to first order in the change of mass. For the mode at 4422 cm⁻¹ (A) with ²H that is 4421.5 × [√(1 − 1.000 × 0.4995) − 1] = -1293.57 cm⁻¹, against -1293.57 from the whole matrix. The shifts are harmonic, and leave out the change of volume and the disorder of a mixture of isotopes.

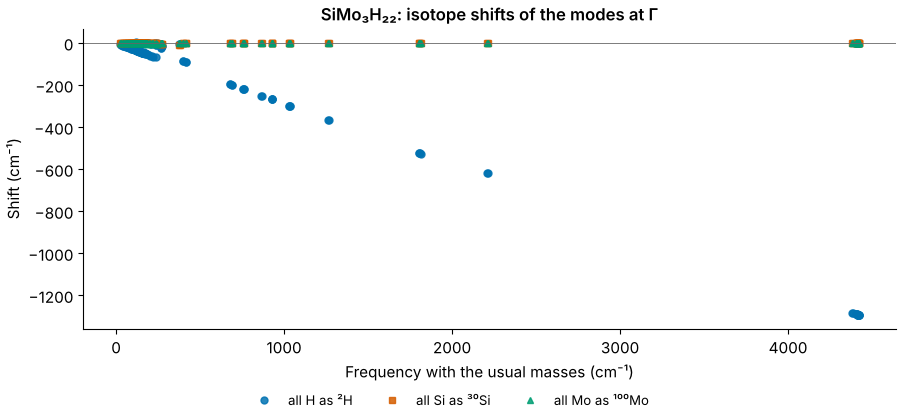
How far each real mode at Γ of polymorph S41 of SiMo3H22 moves when all atoms of one element are given another isotope's mass.
